# Growing a film: the amorphous limit and substrates: K7Na7Tl7Ag7Hg8O18, polymorph F1

The nominal charges in K7Na7Tl7Ag7Hg8O18 are K +1, Na +1, Tl +1, Ag +1, Hg +1 and O -2.

Five copies of S1, of 108 atoms each, were melted in the learned potential at 1600 K, which is superheated and no melting point, and held there for 8 ps. Each liquid was relaxed as it stood, and also cooled from 1200 to 320 K at 27.5 K/ps and then relaxed.

To melt it, the crystal was expanded and heated in steps. The slowest element's mean square displacement in each step, as the median of the five, and then in each held liquid over its second half:
```
1200 K  1.74 Å²
1600 K  4.43 Å²
in the liquids: 6.7 5.1 9.6 4.8 10.5 Å²
```

Energies in meV/atom at 0 K. Strongest Bragg peak (S1 has 0.14; above 0.5 not counted as a glass, a test that a recrystallised sample would pass here). Share of the nominal anions bonded to another one.
```
melt  quench   E - E(S1)  V/V(S1)  Bragg peak  paired anions
   1  at once      +67.9     1.10        0.08           0.00
   2  at once      +65.2     1.09        0.08           0.00
   3  at once      +66.2     1.07        0.12           0.00
   4  at once      +71.2     1.10        0.15           0.00
   5  at once      +62.6     1.10        0.08           0.00
   1  cooled       +54.0     1.13        0.08           0.00
   2  cooled       +64.7     1.16        0.10           0.00
   3  cooled       +42.9     1.12        0.07           0.00
   4  cooled       +48.2     1.12        0.09           0.00
   5  cooled       +36.3     1.09        0.08           0.00
at once: 5 glasses, lowest +62.6, mean +66.6, standard deviation 3.2
cooled: 5 glasses, lowest +36.3, mean +49.2, standard deviation 10.8
```

The samples are small and were cooled in picoseconds, so a real amorphous film would lie lower, and the limit is an upper bound. The standard deviation is between melts, and leaves out the error of the potential. Only lattices were compared, with nothing calculated of the interface or of reactions at it. Matches in large cells often arise by chance.

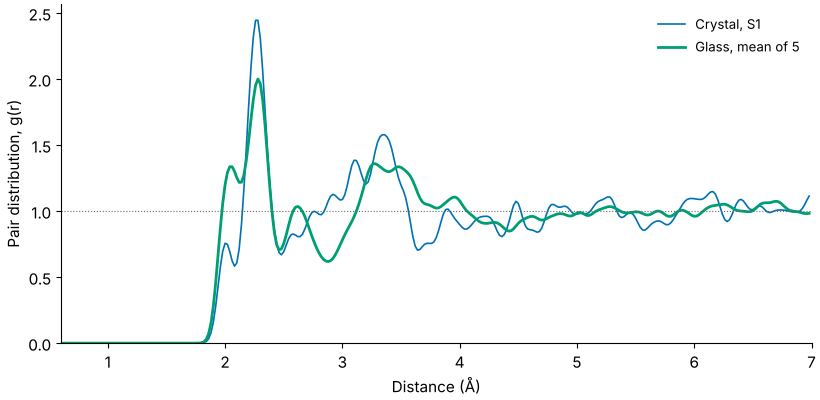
The pair distribution of all atoms in S1 and in the cooled glasses, broadened by 0.05 Å.

Each close polymorph's matches follow. Planes are indexed in the conventional cell on the first line, and a positive strain stretches the film.

```
F1: P1, a b c 8.854 10.853 11.428, angles 70.9 82.3 82.7, from DFT, at this ordering's positions with shared sites taken as one
substrate  face        film plane  cells, film:substrate  area (Å²)  film's strains (%)
TiO2       (1 1 0)     (0 0 1)                       1:5       95.6  +1.62 -1.28
MgF2       (1 1 0)     (0 1 0)                       1:5       98.4  +0.41 -2.23
Cu         (1 1 1)     (0 0 1)                      1:18       98.8  +2.53 +1.11
BaF2       (0 0 1)     (0 1 1)                       1:6      114.1  +1.24 -1.65
KCl        (0 0 1)     (0 1 1)                       1:6      116.5  +2.30 -0.62
substrates that match: 5 of 29
```

```
F1-16: P1, a b c 9.106 10.922 10.929, angles 71.1 83.1 83.9, from DFT
substrate  face        film plane  cells, film:substrate  area (Å²)  film's strains (%)
Cu         (1 1 1)     (0 1 0)                      1:18       98.8  +0.52 -0.50
MgF2       (1 1 0)     (0 1 0)                       1:5       98.4  +2.24 -2.54
BaF2       (1 1 0)     (1 0 0)                       1:4      107.5  -1.90 -2.96
TiO2       (1 1 0)     (1 0 0)                       1:6      114.8  +2.01 -0.39
MgO        (1 1 0)     (0 1 1)                       1:9      111.5  -0.92 -2.70
substrates that match: 5 of 29
```

```
F1-12: P1, a b c 8.760 10.760 11.766, angles 69.6 81.6 83.3, from DFT
substrate  face        film plane  cells, film:substrate  area (Å²)  film's strains (%)
TiO2       (1 1 0)     (0 0 1)                       1:5       95.6  +2.19 -0.03
CaF2       (0 0 1)     (0 1 0)                       1:7      102.5  +2.94 -2.31
BaF2       (0 0 1)     (0 1 1)                       1:6      114.1  +2.63 -1.45
substrates that match: 3 of 29
```

```
S17: P1, a b c 8.914 11.045 11.217, angles 72.3 82.7 80.6, from DFT
substrate  face        film plane  cells, film:substrate  area (Å²)  film's strains (%)
MgF2       (1 1 0)     (0 1 0)                       1:5       98.4  -0.25 -0.48
Cu         (1 1 1)     (0 1 0)                      1:18       98.8  +1.86 -2.17
TiO2       (1 1 0)     (0 1 0)                       1:5       95.6  -0.74 -2.86
KCl        (0 0 1)     (0 1 1)                       1:6      116.5  +1.47 -1.94
BaF2       (0 0 1)     (0 1 1)                       1:6      114.1  +0.41 -2.96
substrates that match: 5 of 29
```

```
F1-20: P1, a b c 8.955 10.729 11.633, angles 70.6 79.9 80.8, from DFT
substrate  face        film plane  cells, film:substrate  area (Å²)  film's strains (%)
Cu         (1 1 1)     (0 1 0)                      1:18       98.8  -0.71 -2.94
BaF2       (1 1 1)     (0 1 0)                       1:6       98.8  -0.73 -2.97
TiO2       (1 1 0)     (0 1 1)                       1:6      114.8  +0.99 -1.87
MgF2       (1 1 0)     (0 1 1)                       1:6      118.1  +2.40 -0.37
KCl        (0 0 1)     (0 1 1)                       1:6      116.5  +2.59 -1.97
substrates that match: 5 of 29
```

```
S19: P1, a b c 8.660 11.215 11.647, angles 72.2 79.8 78.8, from DFT
substrate  face        film plane  cells, film:substrate  area (Å²)  film's strains (%)
Cu         (1 1 1)     (0 1 0)                      1:18       98.8  +0.82 -1.27
BaF2       (1 1 1)     (0 1 0)                       1:6       98.8  +0.80 -1.29
KCl        (0 0 1)     (0 1 1)                       1:6      116.5  +1.81 -1.97
substrates that match: 3 of 29
```

```
S15: P1, a b c 8.635 11.140 11.802, angles 72.1 78.8 79.8, from DFT
substrate  face        film plane  cells, film:substrate  area (Å²)  film's strains (%)
Cu         (1 1 1)     (0 1 0)                      1:18       98.8  +1.11 -2.24
BaF2       (1 1 1)     (0 1 0)                       1:6       98.8  +1.08 -2.26
KCl        (0 0 1)     (0 1 1)                       1:6      116.5  +2.34 -2.44
substrates that match: 3 of 29
```

```
S67: P1, a b c 9.021 10.835 11.946, angles 99.2 105.0 101.6, from DFT
substrate  face        film plane  cells, film:substrate  area (Å²)  film's strains (%)
MgO        (0 0 1)     (0 1 0)                      1:12      105.2  +2.63 -1.58
substrates that match: 1 of 29
```

```
S114: P1, a b c 9.286 10.476 12.064, angles 99.9 106.0 101.4, from DFT
substrates that match: 0 of 29
```

```
S91: P1, a b c 9.344 10.292 12.164, angles 98.0 106.2 100.3, from DFT
substrates that match: 0 of 29
```

```
S10: P1, a b c 10.026 10.933 11.377, angles 74.5 71.4 63.1, from DFT
substrate  face        film plane  cells, film:substrate  area (Å²)  film's strains (%)
Cu         (1 1 1)     (0 1 0)                      1:20      109.8  +1.49 +0.06
Al2O3      (0 1 -1 2)  (0 0 1)                       1:4       97.2  +2.10 -2.56
LiF        (0 0 1)     (0 1 0)                      1:14      110.7  +2.29 +0.11
AlN        (0 0 0 1)   (1 0 0)                      1:14      116.6  +0.13 -2.80
substrates that match: 4 of 29
```

Those substrates' conventional cells, in Å, as relaxed in r²SCAN+rVV10:
```
TiO2     P4_2/mnm  4.583 4.583 2.951
MgF2     P4_2/mnm  4.595 4.595 3.030
Cu       Fm-3m     3.561 3.561 3.561
BaF2     Fm-3m     6.166 6.166 6.166
KCl      Fm-3m     6.230 6.230 6.230
MgO      Fm-3m     4.187 4.187 4.187
CaF2     Fm-3m     5.413 5.413 5.413
Al2O3    R-3c      4.750 4.750 12.962
LiF      Fm-3m     3.977 3.977 3.977
AlN      P6_3mc    3.101 3.101 4.969
```
